# Growing a film: the amorphous limit and substrates: K3AgSe2O6, polymorph F2

The nominal charges in K3AgSe2O6 are K +1, Ag +1, Se +4 and O -2.

Five copies of S1, of 96 atoms each, were melted in the learned potential at 2000 K, which is superheated and no melting point, and held there for 8 ps. Each liquid was relaxed as it stood, and also cooled from 1500 to 400 K at 34.4 K/ps and then relaxed.

To melt it, the crystal was expanded and heated in steps. The slowest element's mean square displacement in each step, as the median of the five, and then in each held liquid over its second half:
```
1200 K  0.81 Å²
1600 K  2.62 Å²
2000 K  5.28 Å²
in the liquids: 6.0 12.5 5.6 9.3 5.7 Å²
```

Energies in meV/atom at 0 K. Strongest Bragg peak (S1 has 0.68; above 0.5 not counted as a glass). Share of the nominal anions bonded to another one.
```
melt  quench   E - E(S1)  V/V(S1)  Bragg peak  paired anions
   1  at once      +55.4     1.06        0.18           0.00
   2  at once      +69.3     1.11        0.18           0.00
   3  at once      +70.9     1.07        0.18           0.00
   4  at once      +71.0     1.14        0.18           0.00
   5  at once      +69.2     1.07        0.14           0.00
   1  cooled       +42.8     1.07        0.16           0.00
   2  cooled       +52.5     1.09        0.21           0.00
   3  cooled       +59.3     1.06        0.15           0.00
   4  cooled       +59.5     1.11        0.15           0.00
   5  cooled       +47.6     1.06        0.21           0.00
at once: 5 glasses, lowest +55.4, mean +67.2, standard deviation 6.6
cooled: 5 glasses, lowest +42.8, mean +52.3, standard deviation 7.3
```

The samples are small and were cooled in picoseconds, so a real amorphous film would lie lower, and the limit is an upper bound. The standard deviation is between melts, and leaves out the error of the potential. Only lattices were compared, with nothing calculated of the interface or of reactions at it. Matches in large cells often arise by chance.

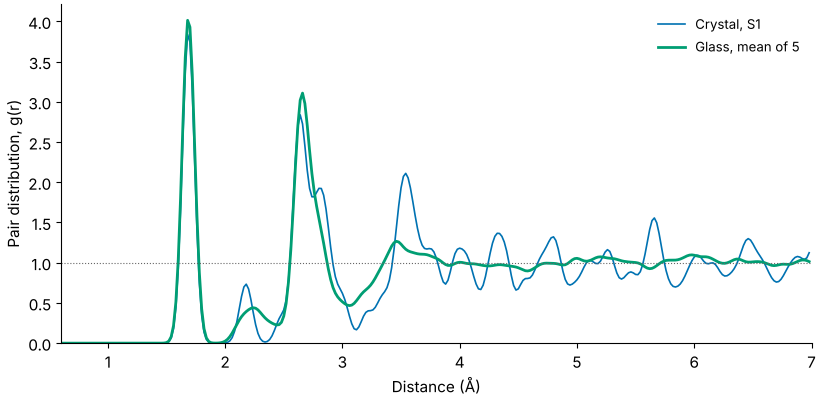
The pair distribution of all atoms in S1 and in the cooled glasses, broadened by 0.05 Å.

Each close polymorph's matches follow. Planes are indexed in the conventional cell on the first line, and a positive strain stretches the film.

```
F2: P-1, a b c 5.783 7.080 15.495, angles 88.5 81.8 84.7, from DFT, at this ordering's positions with shared sites taken as one
substrate  face        film plane  cells, film:substrate  area (Å²)  film's strains (%)
ZnO        (0 0 0 1)   (0 0 1)                       2:9       81.4  +1.75 -1.94
MgO        (1 1 0)     (0 1 -1)                      1:8       99.2  +2.37 -1.27
LiF        (0 0 1)     (0 1 -1)                     1:12       94.9  -0.53 -2.75
Ge         (1 1 1)     (1 0 1)                       1:8      110.7  +1.62 -2.24
GaAs       (1 1 1)     (1 0 1)                       1:8      110.6  +1.54 -2.32
TiO2       (1 1 0)     (1 0 1)                       1:6      114.8  +2.40 +0.54
substrates that match: 6 of 29
```

```
F1: P-1, a b c 5.614 6.972 10.793, angles 91.9 91.1 91.1, from DFT, at this ordering's positions with shared sites taken as one
substrate  face        film plane  cells, film:substrate  area (Å²)  film's strains (%)
ZnO        (0 0 0 1)   (0 1 1)                       1:8       72.3  -0.22 -1.03
SrTiO3     (0 0 1)     (0 1 0)                       1:4       60.7  +2.36 -2.03
LiF        (0 0 1)     (0 0 1)                      2:10       79.1  +1.58 -0.52
Ge         (1 1 1)     (1 0 -1)                      1:6       83.1  +1.36 -2.55
Cu         (1 1 1)     (0 0 1)                      2:14       76.9  +0.87 -2.63
GaAs       (1 1 1)     (1 0 -1)                      1:6       82.9  +1.28 -2.63
substrates that match: 7 of 29, the first 6 shown
```

```
S28: P1, a b c 6.046 6.833 15.679, angles 91.8 99.9 90.8, from DFT
substrate  face        film plane  cells, film:substrate  area (Å²)  film's strains (%)
GaAs       (1 1 1)     (0 0 1)                       2:6       82.9  +1.45 -1.07
Ge         (1 1 1)     (0 0 1)                       2:6       83.1  +1.54 -0.98
MgO        (1 1 0)     (0 1 -1)                      1:8       99.2  +0.60 -2.25
BaF2       (0 0 1)     (0 1 0)                       1:5       95.0  +2.45 -0.66
substrates that match: 4 of 29
```

```
F3: C2/c, a b c 7.581 7.250 15.378, angles 90.0 102.9 90.0, from DFT, at this ordering's positions with shared sites taken as one
substrate  face        film plane  cells, film:substrate  area (Å²)  film's strains (%)
SiC        (0 0 0 1)   (1 1 1)                      1:11       90.0  +1.59 +0.48
MgO        (1 1 0)     (1 1 -2)                      1:7       86.8  -0.39 -2.55
AlN        (0 0 0 1)   (1 1 1)                      1:11       91.6  +2.50 +1.38
substrates that match: 3 of 29
```

```
S39: P1, a b c 5.815 6.874 15.933, angles 91.9 99.7 90.7, from DFT
substrate  face        film plane  cells, film:substrate  area (Å²)  film's strains (%)
MgO        (1 1 0)     (0 1 -1)                      1:8       99.2  +1.87 -1.05
GaAs       (1 1 1)     (1 0 0)                       1:8      110.6  +2.20 -1.17
Ge         (1 1 1)     (1 0 0)                       1:8      110.7  +2.29 -1.09
substrates that match: 3 of 29
```

```
S21: Pc, a b c 5.340 7.267 11.698, angles 90.0 115.8 90.0, from DFT
substrate  face        film plane  cells, film:substrate  area (Å²)  film's strains (%)
LaAlO3     (0 1 -1 2)  (0 1 0)                       1:2       57.2  +2.18 -0.53
MgO        (1 1 0)     (1 0 -1)                      1:6       74.4  -0.21 -2.68
Au         (1 1 1)     (0 1 0)                      2:15      109.3  -0.44 -2.38
SiC        (0 0 0 1)   (0 1 0)                      2:14      114.6  +2.63 -0.79
substrates that match: 4 of 29
```

```
S22: P-1, a b c 5.408 7.047 11.031, angles 93.7 91.8 96.2, from DFT
substrate  face        film plane  cells, film:substrate  area (Å²)  film's strains (%)
GaP        (0 0 1)     (0 1 0)                       1:4       59.2  +1.51 -2.24
Si         (0 0 1)     (0 1 0)                       1:4       59.1  +1.42 -2.32
CaF2       (0 0 1)     (0 1 0)                       1:4       58.6  +1.02 -2.71
SrTiO3     (0 0 1)     (0 1 0)                       1:4       60.7  +2.86 -0.94
NdGaO3     (1 0 1)     (0 1 0)                       2:2      119.2  +1.78 -1.76
AlN        (0 0 0 1)   (0 1 0)                      2:14      116.6  +0.56 -2.74
substrates that match: 6 of 29
```

```
S25: P-1, a b c 5.339 7.071 10.957, angles 86.7 87.1 88.7, from DFT
substrate  face        film plane  cells, film:substrate  area (Å²)  film's strains (%)
AlN        (0 0 0 1)   (0 1 1)                       1:8       66.6  +1.34 -2.89
Cu         (1 1 1)     (0 0 1)                      2:14       76.9  +2.99 -1.12
MgO        (1 1 1)     (0 1 0)                      2:15      113.8  +0.14 -2.69
substrates that match: 3 of 29
```

```
S36: P2_1, a b c 5.351 10.566 7.302, angles 90.0 93.7 90.0, from DFT
substrate  face        film plane  cells, film:substrate  area (Å²)  film's strains (%)
LaAlO3     (0 1 -1 2)  (0 0 1)                       1:2       57.2  +1.13 +0.00
CaF2       (0 0 1)     (0 0 1)                       1:4       58.6  +2.46 +1.15
Si         (0 0 1)     (0 0 1)                       1:4       59.1  +2.87 +1.56
GaP        (0 0 1)     (0 0 1)                       1:4       59.2  +2.96 +1.65
MgO        (0 0 1)     (0 1 0)                       2:9       78.9  +1.49 -0.35
SiC        (0 0 0 1)   (0 0 1)                      2:14      114.6  +1.83 -0.50
substrates that match: 7 of 29, the first 6 shown
```

```
S377: P1, a b c 5.827 6.893 10.396, angles 90.5 93.1 91.0, from DFT
substrate  face        film plane  cells, film:substrate  area (Å²)  film's strains (%)
InP        (1 1 0)     (0 1 1)                       1:3       73.5  +2.34 -1.47
MgO        (1 1 0)     (0 1 1)                       1:6       74.4  +2.93 -0.90
LiF        (0 0 1)     (0 1 0)                      2:15      118.6  +0.19 -2.12
substrates that match: 3 of 29
```

Those substrates' conventional cells, in Å, as relaxed in r²SCAN+rVV10:
```
ZnO      P6_3mc    3.231 3.231 5.201
MgO      Fm-3m     4.187 4.187 4.187
LiF      Fm-3m     3.977 3.977 3.977
Ge       Fd-3m     5.654 5.654 5.654
GaAs     F-43m     5.649 5.649 5.649
TiO2     P4_2/mnm  4.583 4.583 2.951
SrTiO3   Pm-3m     3.897 3.897 3.897
Cu       Fm-3m     3.561 3.561 3.561
BaF2     Fm-3m     6.166 6.166 6.166
SiC      P6_3mc    3.074 3.074 10.063
AlN      P6_3mc    3.101 3.101 4.969
LaAlO3   R-3c      5.351 5.351 13.075
Au       Fm-3m     4.103 4.103 4.103
GaP      F-43m     5.439 5.439 5.439
Si       Fd-3m     5.434 5.434 5.434
CaF2     Fm-3m     5.413 5.413 5.413
NdGaO3   Pnma      5.504 7.711 5.429
InP      F-43m     5.887 5.887 5.887
```
